# Growing a film: the amorphous limit and substrates: Yb8Sm4Eu15, polymorph F3

Yb8Sm4Eu15 is treated as an alloy, with no charges.

Five copies of S1, of 108 atoms each, were melted in the learned potential at 2000 K, which is superheated and no melting point, and held there for 8 ps. Each liquid was relaxed as it stood, and also cooled from 1500 to 400 K at 34.4 K/ps and then relaxed.

To melt it, the crystal was expanded and heated in steps. The slowest element's mean square displacement in each step, as the median of the five, and then in each held liquid over its second half:
```
1200 K  2.57 Å²
1600 K  3.95 Å²
2000 K  5.01 Å²
in the liquids: 16.3 15.7 13.4 12.3 12.9 Å²
```

Energies in meV/atom at 0 K. Strongest Bragg peak (S1 has 1.00; above 0.5 not counted as a glass).
```
melt  quench   E - E(S1)  V/V(S1)  Bragg peak
   1  at once      +89.3     1.03        0.18
   2  at once      +16.6     1.00        1.00  crystallised, left out
   3  at once      +78.7     1.03        0.31
   4  at once      +78.6     1.03        0.26
   5  at once      +78.7     1.03        0.34
   1  cooled       +77.7     1.03        0.32
   2  cooled       +38.1     1.01        0.99  crystallised, left out
   3  cooled       +75.9     1.04        0.21
   4  cooled       +79.5     1.03        0.38
   5  cooled       +55.8     1.02        0.97  crystallised, left out
at once: 4 glasses, lowest +78.6, mean +81.3, standard deviation 5.3
cooled: 3 glasses, lowest +75.9, mean +77.7, standard deviation 1.8
```

The samples are small and were cooled in picoseconds, so a real amorphous film would lie lower, and the limit is an upper bound. The standard deviation is between melts, and leaves out the error of the potential. Only lattices were compared, with nothing calculated of the interface or of reactions at it. Matches in large cells often arise by chance.

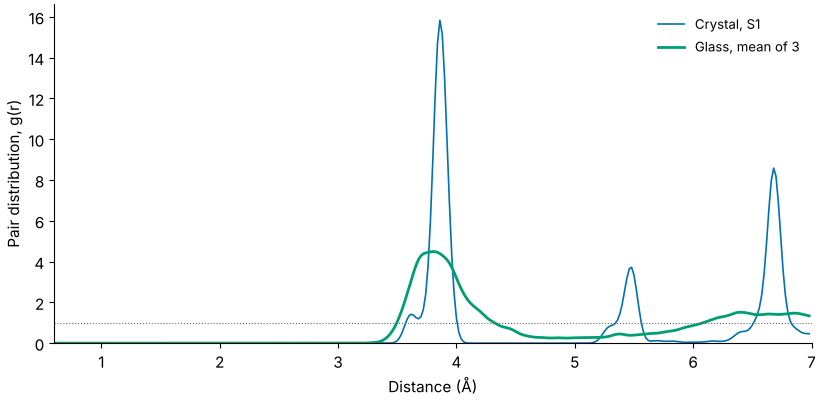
The pair distribution of all atoms in S1 and in the cooled glasses, broadened by 0.05 Å.

Each close polymorph's matches follow. Planes are indexed in the conventional cell on the first line, and a positive strain stretches the film.

```
F3: P-1, a b c 12.802 12.994 14.232, angles 75.2 85.8 73.8, from the potential and unrelaxed in DFT, at this ordering's positions with shared sites taken as one
substrates that match: 0 of 29
```

```
F1: R3m, a b c 3.851 3.851 253.919, angles 90.0 90.0 120.0, from the potential, at this ordering's positions with shared sites taken as one
substrate  face        film plane  cells, film:substrate  area (Å²)  film's strains (%)
GaP        (1 1 1)     (0 0 1)                       1:1       12.8  -0.00 -0.00
CaF2       (1 1 1)     (0 0 1)                       1:1       12.8  -0.36 -0.36
Si         (1 1 1)     (0 0 1)                       1:1       12.7  -0.52 -0.52
Cu         (1 1 1)     (0 0 1)                       3:7       39.2  +0.79 +0.79
ZnO        (0 0 0 1)   (0 0 1)                       3:4       36.4  -2.79 -2.79
substrates that match: 5 of 29
```

```
F2: C2/m, a b c 93.212 6.165 3.804, angles 90.0 90.4 90.0, from the potential, at this ordering's positions with shared sites taken as one
substrates that match: 0 of 29
```

Those substrates' conventional cells, in Å, as relaxed in the learned potential:
```
GaP      F-43m     5.446 5.446 5.446
CaF2     Fm-3m     5.427 5.427 5.427
Si       Fd-3m     5.418 5.418 5.418
Cu       Fm-3m     3.594 3.594 3.594
ZnO      P6_3mc    3.242 3.242 5.180
```
